# Growing a film: the amorphous limit and substrates: Zn4Cu5Si2, polymorph F1

Zn4Cu5Si2 is treated as an alloy, with no charges.

Five copies of S1, of 110 atoms each, were melted in the learned potential at 1600 K, which is superheated and no melting point, and held there for 8 ps. Each liquid was relaxed as it stood, and also cooled from 1200 to 320 K at 27.5 K/ps and then relaxed.

To melt it, the crystal was expanded and heated in steps. The slowest element's mean square displacement in each step, as the median of the five, and then in each held liquid over its second half:
```
1200 K  3.98 Å²
1600 K  11.18 Å²
in the liquids: 15.5 17.0 15.9 15.3 14.4 Å²
```

Energies in meV/atom at 0 K. Strongest Bragg peak (S1 has 1.00; above 0.5 not counted as a glass).
```
melt  quench   E - E(S1)  V/V(S1)  Bragg peak
   1  at once      +85.8     1.04        0.14
   2  at once      +97.0     1.04        0.31
   3  at once      +94.4     1.04        0.35
   4  at once      +93.0     1.04        0.23
   5  at once      +83.9     1.03        0.25
   1  cooled       +78.7     1.04        0.62  crystallised, left out
   2  cooled       +82.8     1.04        0.33
   3  cooled       +77.8     1.03        0.55  crystallised, left out
   4  cooled       +77.5     1.03        0.29
   5  cooled       +77.1     1.03        0.27
at once: 5 glasses, lowest +83.9, mean +90.8, standard deviation 5.7
cooled: 3 glasses, lowest +77.1, mean +79.1, standard deviation 3.2
```

The samples are small and were cooled in picoseconds, so a real amorphous film would lie lower, and the limit is an upper bound. The standard deviation is between melts, and leaves out the error of the potential. Only lattices were compared, with nothing calculated of the interface or of reactions at it. Matches in large cells often arise by chance.

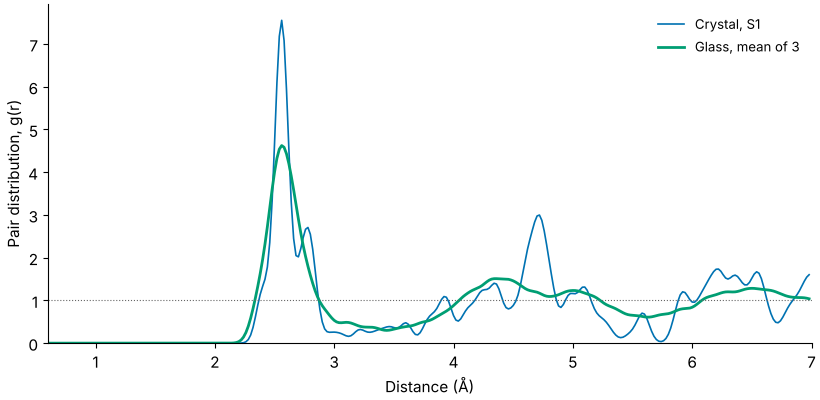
The pair distribution of all atoms in S1 and in the cooled glasses, broadened by 0.05 Å.

Each close polymorph's matches follow. Planes are indexed in the conventional cell on the first line, and a positive strain stretches the film.

```
F2: C2, a b c 17.109 11.506 5.679, angles 90.0 90.0 90.0, from DFT, at this ordering's positions with shared sites taken as one
substrate  face        film plane  cells, film:substrate  area (Å²)  film's strains (%)
Au         (1 1 1)     (1 1 0)                       1:8       58.3  +2.18 -2.51
MgAl2O4    (0 0 1)     (1 0 0)                       1:2       65.0  +0.41 -0.88
Ge         (0 0 1)     (1 0 0)                       1:4       63.9  -0.44 -1.72
GaAs       (0 0 1)     (1 0 0)                       1:4       63.8  -0.52 -1.80
KTaO3      (0 0 1)     (1 0 0)                       1:4       63.4  -0.84 -2.12
LiF        (0 0 1)     (1 0 0)                       1:8       63.3  -0.96 -2.24
substrates that match: 13 of 29, the first 6 shown
```

Those substrates' conventional cells, in Å, as relaxed in r²SCAN+rVV10:
```
MgAl2O4  Fd-3m     8.064 8.064 8.064
LiF      Fm-3m     3.977 3.977 3.977
InP      F-43m     5.887 5.887 5.887
Au       Fm-3m     4.103 4.103 4.103
MgO      Fm-3m     4.187 4.187 4.187
SrTiO3   Pm-3m     3.897 3.897 3.897
Ge       Fd-3m     5.654 5.654 5.654
GaAs     F-43m     5.649 5.649 5.649
KTaO3    Pm-3m     3.982 3.982 3.982
```
